# Optical properties: Li20Zr2Ti, polymorph F1

Li20Zr2Ti is treated as an alloy, with no charges.

Values are for ordering F1-1 (P1) alone. It stands for 100% of this polymorph's weight at 300 K, which includes any orderings that have no DFT of their own.



### Set-up

The cell has 23 atoms, and these vectors in Å, which fix the axes x, y and z and all fractional coordinates: a₁ = (3.0816, 0.0007, -0.0018); a₂ = (0.0117, 3.0819, -0.0009); a₃ = (1.4902, 1.4772, 50.2133). The ground state is that of r²SCAN+rVV10 in VASP, at 600 eV on an 11×11×1 mesh, with 96 valence electrons.

```
       N       E                     dE             d eps       ncg     rms          rms(c)
DAV:   1     0.904621079821E+03    0.90462E+03   -0.55803E+04 11360   0.148E+03
DAV:   2    -0.530221400779E+02   -0.95764E+03   -0.91642E+03 14000   0.698E+02
DAV:   3    -0.182393939274E+03   -0.12937E+03   -0.12459E+03 14260   0.176E+02
DAV:   4    -0.187282717405E+03   -0.48888E+01   -0.47657E+01 12240   0.367E+01
DAV:   5    -0.187675642793E+03   -0.39293E+00   -0.39078E+00 15550   0.126E+01
DAV:   6    -0.187685537859E+03   -0.98951E-02   -0.98714E-02 13420   0.150E+00    0.527E+01
DAV:   7    -0.177150716963E+03    0.10535E+02   -0.15598E+02 12130   0.248E+01    0.326E+01
DAV:   8    -0.146376882467E+03    0.30774E+02   -0.82031E+01 13460   0.165E+01    0.420E+01
DAV:   9    -0.146637503500E+03   -0.26062E+00   -0.27243E+01 11650   0.119E+01    0.301E+01
DAV:  10    -0.147411061137E+03   -0.77356E+00   -0.12699E+01 12910   0.739E+00    0.286E+01
DAV:  11    -0.145917913272E+03    0.14931E+01   -0.23502E+01 12900   0.162E+01    0.936E+00
DAV:  12    -0.146049886305E+03   -0.13197E+00   -0.28389E+00 13270   0.693E+00    0.915E+00
DAV:  13    -0.146053065156E+03   -0.31789E-02   -0.11053E-01 12660   0.141E+00    0.922E+00
DAV:  14    -0.146312341561E+03   -0.25928E+00   -0.14465E+00 13570   0.192E+00    0.804E+00
DAV:  15    -0.145448222249E+03    0.86412E+00   -0.14443E+00 12720   0.292E+00    0.696E+00
DAV:  16    -0.145183006199E+03    0.26522E+00   -0.18426E+00 13220   0.562E+00    0.467E+00
DAV:  17    -0.144751534854E+03    0.43147E+00   -0.68771E-01 12780   0.215E+00    0.405E+00
DAV:  18    -0.144536854805E+03    0.21468E+00   -0.27573E-01 13950   0.289E+00    0.322E+00
DAV:  19    -0.144474031378E+03    0.62823E-01   -0.11233E-01 12940   0.933E-01    0.281E+00
DAV:  20    -0.144465603967E+03    0.84274E-02   -0.10759E-02 12910   0.360E-01    0.267E+00
DAV:  21    -0.144374344021E+03    0.91260E-01   -0.17585E-01 13100   0.668E-01    0.212E+00
DAV:  22    -0.144371837837E+03    0.25062E-02   -0.12569E-02 12610   0.416E-01    0.186E+00
DAV:  23    -0.144347416869E+03    0.24421E-01   -0.49187E-02 14180   0.674E-01    0.137E+00
DAV:  24    -0.144341122908E+03    0.62940E-02   -0.32123E-02 12860   0.688E-01    0.900E-01
DAV:  25    -0.144336747453E+03    0.43755E-02   -0.39222E-03 13610   0.302E-01    0.768E-01
DAV:  26    -0.144336979342E+03   -0.23189E-03   -0.20949E-04 11740   0.664E-02    0.762E-01
DAV:  27    -0.144336878975E+03    0.10037E-03   -0.38829E-04 12900   0.836E-02    0.768E-01
DAV:  28    -0.144330354245E+03    0.65247E-02   -0.17304E-02 13220   0.662E-01    0.246E-01
DAV:  29    -0.144329118160E+03    0.12361E-02   -0.57198E-03 13760   0.356E-01    0.108E-01
DAV:  30    -0.144329493660E+03   -0.37550E-03   -0.47668E-04 13930   0.112E-01    0.136E-01
DAV:  31    -0.144328764200E+03    0.72946E-03   -0.86881E-04 13030   0.166E-01    0.749E-02
DAV:  32    -0.144328829027E+03   -0.64827E-04   -0.41242E-04 11400   0.935E-02    0.583E-02
DAV:  33    -0.144328810857E+03    0.18170E-04   -0.10831E-04 10600   0.379E-02    0.597E-02
DAV:  34    -0.144328821032E+03   -0.10175E-04   -0.22185E-05  7920   0.241E-02    0.601E-02
DAV:  35    -0.144328813089E+03    0.79428E-05   -0.15932E-04 12040   0.510E-02    0.322E-02
DAV:  36    -0.144328757148E+03    0.55942E-04   -0.63184E-05  9890   0.273E-02    0.226E-02
DAV:  37    -0.144328850855E+03   -0.93707E-04   -0.18612E-05  7200   0.219E-02    0.160E-02
DAV:  38    -0.144328811758E+03    0.39096E-04   -0.14772E-05  6950   0.206E-02    0.157E-02
DAV:  39    -0.144328857592E+03   -0.45834E-04   -0.82383E-06  6050   0.192E-02    0.150E-02
DAV:  40    -0.144328856477E+03    0.11155E-05   -0.30897E-06  6140   0.150E-02
   1 F= -.14432886E+03 E0= -.14429697E+03  d E =-.637791E-01
```

Its density was then held while many empty bands were found on other meshes. ε₂ is the sum of the squared dipoles of all the vertical transitions at each energy, broadened by Gaussians of 0.2 eV, and ε₁ follows from it by the Kramers–Kronig relation. This treats electrons and holes as independent, so it has no excitons, no local fields and no transitions that need a phonon. These are the optical run's main settings.

```
ENCUT = 600
NBANDS = 192
ISMEAR = 0
SIGMA = 0.2
METAGGA = R2SCAN
LUSE_VDW = True
BPARAM = 11.95
CPARAM = 0.0093
ICHARG = 11
LOPTICS = True
OMEGAMAX = 120
NEDOS = 12001
CSHIFT = 0.01
```

### Convergence

Bands cross the Fermi level, so there is no gap, and the free electrons screen light with a plasma energy ωp, which their velocities at the Fermi level set. The run has no spin. Magnetic order or a larger cell, which it doesn't allow, could open a gap. A run is complete up to its top band's lowest level, measured from the Fermi level, and VASP rounds the number of bands up to suit its processors.

On the 12×12×2 mesh VASP gives this tensor of ωp², in eV²:

```
 plasma frequency squared (from intraband transitions)
      22.320      -0.298       0.166
      -0.298      22.401       0.183
       0.166       0.183      11.008
```

On the 13×13×2 mesh VASP gives this tensor of ωp², in eV²:

```
 plasma frequency squared (from intraband transitions)
      33.215       0.193      -0.028
       0.193      33.361      -0.036
      -0.028      -0.036      10.861
```

On the 14×14×2 mesh VASP gives this tensor of ωp², in eV²:

```
 plasma frequency squared (from intraband transitions)
      20.001       0.055       0.007
       0.055      20.071       0.049
       0.007       0.049      10.276
```

| Mesh | Distinct points | Bands | Complete to (eV) | ωp² along x (eV²) | Along y | Along z |
| --- | --- | --- | --- | --- | --- | --- |
| 12×12×2 | 148 | 240 | 26.1 | 22.32 | 22.40 | 11.01 |
| 13×13×2 | 170 | 240 | 26.06 | 33.22 | 33.36 | 10.86 |
| 14×14×2 | 200 | 240 | 26.03 | 20.00 | 20.07 | 10.28 |

A metal's sums are rough, so the meshes are averaged. The free electrons add −ωp² / (ω (ω + iγ)) to the tensor, with an assumed damping γ of 0.1 eV. VASP's mean ωp² is 20.390 eV², whose root is 4.52 eV. That is rough, and its filling is smeared by 0.2 eV. The calculation of the carriers, which interpolates the bands to a far denser mesh, gave principal plasma energies of 3.247, 4.715 and 4.719 eV. Those are used from here on, along their own axes: 3.247 eV along (0.00, 0.00, 1.00), 4.715 eV along (-0.65, 0.76, 0.00) and 4.719 eV along (0.76, 0.65, 0.00).

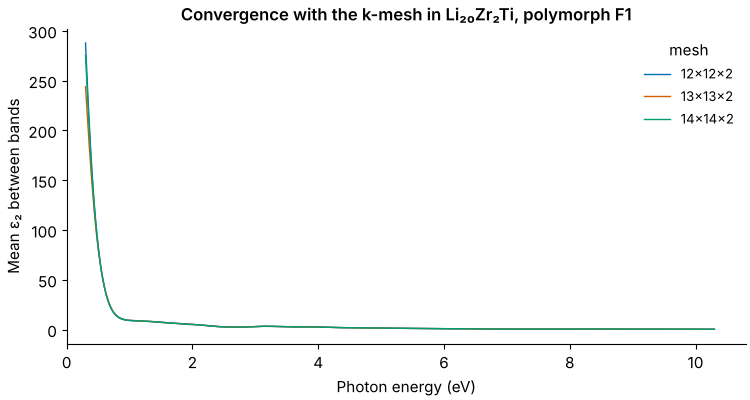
The mean ε₂ of transitions between bands on each k-mesh, as calculated, with no shift and no further smoothing.

### The spectrum

 These are rows of VASP's imaginary part, every 0.1 eV and then every 0.5, on the 14×14×2 mesh, which has only the transitions between bands.

```
  frequency dependent IMAGINARY DIELECTRIC FUNCTION (independent particle, no local field effects) density-density
     E(ev)      X         Y         Z
    0.100000  311.615001  309.544688  322.201936
    0.200000  345.099997  342.834053  458.072024
    0.300000  210.143200  208.846990  407.888905
    0.400000  100.242471   99.750518  275.434297
    0.500000   50.605693   50.450608  149.068660
    0.600000   29.950685   29.892059   67.056918
    0.700000   19.808889   19.781984   26.792267
    0.800000   14.368146   14.358685   11.965868
    0.900000   11.356057   11.354233    8.559778
    1.000000    9.749792    9.748182    8.578182
    1.100000    9.029301    9.025276    8.824937
    1.200000    8.771769    8.766733    8.434949
    1.300000    8.656221    8.652292    7.529097
    1.400000    8.449406    8.446202    6.605104
    1.500000    8.001736    7.998161    5.993699
    1.600000    7.421474    7.417849    5.622689
    1.700000    6.984142    6.981034    5.266399
    1.800000    6.748275    6.745393    4.851838
    1.900000    6.470828    6.467346    4.461013
    2.000000    5.921687    5.917255    4.122038
    2.100000    5.177548    5.172675    3.780550
    2.200000    4.471977    4.467577    3.407225
    2.300000    3.890174    3.886837    3.000952
    2.400000    3.407016    3.404797    2.637606
    2.500000    3.022736    3.021637    2.422238
    2.600000    2.759636    2.759642    2.320631
    2.700000    2.649917    2.650798    2.209638
    2.800000    2.723651    2.725520    2.121408
    2.900000    2.964634    2.967993    2.233967
    3.000000    3.278689    3.283384    2.548693
    3.100000    3.521635    3.526515    2.853960
    3.200000    3.572031    3.575472    3.012443
    3.300000    3.378545    3.379989    3.042284
    3.400000    3.047055    3.047983    3.010733
    3.500000    2.788921    2.790240    2.976702
    3.600000    2.696185    2.697338    2.958661
    3.700000    2.720577    2.721296    2.887199
    3.800000    2.794175    2.794396    2.677647
    3.900000    2.845193    2.845002    2.397395
    4.000000    2.797233    2.797026    2.200952
    4.100000    2.624920    2.624826    2.100384
    4.200000    2.402149    2.402097    1.991954
    4.300000    2.224419    2.224450    1.867618
    4.400000    2.078572    2.078745    1.844193
    4.500000    1.908019    1.908282    1.987623
    4.600000    1.740663    1.740951    2.193840
    4.700000    1.625983    1.626307    2.280731
    4.800000    1.539997    1.540480    2.181035
    4.900000    1.443911    1.444514    1.991008
    5.000000    1.356021    1.356414    1.824491
    5.100000    1.307669    1.307879    1.681740
    5.200000    1.292520    1.292943    1.508956
    5.300000    1.298506    1.299103    1.324063
    5.400000    1.313314    1.313680    1.187375
    5.500000    1.299560    1.299538    1.114769
    5.600000    1.244151    1.243864    1.062177
    5.700000    1.187338    1.187012    0.976427
    5.800000    1.162650    1.162539    0.868273
    5.900000    1.148258    1.148388    0.793862
    6.000000    1.095242    1.095393    0.770168
    6.100000    0.991670    0.991678    0.775147
    6.200000    0.876037    0.875885    0.795006
    6.300000    0.795524    0.795271    0.812447
    6.400000    0.763066    0.762846    0.785365
    6.500000    0.751008    0.750924    0.699393
    6.600000    0.723482    0.723477    0.605361
    6.700000    0.671877    0.671902    0.554817
    6.800000    0.617171    0.617316    0.549185
    6.900000    0.579752    0.579987    0.553815
    7.000000    0.557021    0.557159    0.537196
    7.100000    0.534627    0.534657    0.512277
    7.200000    0.510081    0.510150    0.516438
    7.300000    0.488021    0.488162    0.556709
    7.400000    0.466262    0.466464    0.600337
    7.500000    0.446126    0.446419    0.607381
    7.600000    0.436317    0.436656    0.579066
    7.700000    0.443501    0.443866    0.557991
    7.800000    0.472789    0.473281    0.565799
    7.900000    0.525032    0.525572    0.578131
    8.000000    0.585980    0.586243    0.564749
    8.100000    0.636100    0.636022    0.530220
    8.200000    0.673027    0.673004    0.505535
    8.300000    0.699567    0.699974    0.505463
    8.400000    0.697998    0.698763    0.510219
    8.500000    0.654312    0.655063    0.495979
    8.600000    0.586932    0.587476    0.467347
    8.700000    0.527118    0.527459    0.442119
    8.800000    0.494632    0.494745    0.428467
    8.900000    0.491173    0.491068    0.428689
    9.000000    0.497556    0.497364    0.444797
    9.100000    0.492306    0.492241    0.474750
    9.200000    0.479969    0.480156    0.506807
    9.300000    0.471775    0.472103    0.524748
    9.400000    0.460839    0.461127    0.524836
    9.500000    0.444643    0.444881    0.523644
    9.600000    0.428947    0.429160    0.547463
    9.700000    0.406558    0.406663    0.597678
    9.800000    0.373081    0.373102    0.629078
    9.900000    0.343977    0.344078    0.607712
   10.000000    0.333252    0.333451    0.559376
   10.100000    0.339036    0.339206    0.525672
   10.200000    0.352590    0.352694    0.518673
   10.300000    0.362784    0.362860    0.524470
   10.500000    0.338925    0.338904    0.518377
   11.000000    0.325453    0.325458    0.467082
   11.500000    0.393056    0.393150    0.413954
   12.000000    0.310747    0.310590    0.293982
   12.500000    0.242884    0.242715    0.329904
   13.000000    0.343867    0.343780    0.324094
   13.500000    0.247748    0.248205    0.302586
   14.000000    0.171252    0.171168    0.233772
   14.500000    0.197362    0.197331    0.189650
   15.000000    0.218059    0.218000    0.175817
   15.500000    0.155416    0.155317    0.165772
   16.000000    0.133131    0.133190    0.138277
   16.500000    0.144219    0.144090    0.129626
   17.000000    0.132938    0.133121    0.125854
   17.500000    0.097809    0.097871    0.101973
   18.000000    0.090564    0.090584    0.099067
   18.500000    0.073586    0.073599    0.097104
   19.000000    0.067901    0.067971    0.089041
   19.500000    0.057869    0.057781    0.069719
   20.000000    0.052376    0.052338    0.045956
   20.500000    0.044580    0.044560    0.045451
   21.000000    0.040686    0.040687    0.039520
   21.500000    0.034950    0.034939    0.038269
   22.000000    0.033202    0.033166    0.045109
   22.500000    0.029410    0.029389    0.039271
   23.000000    0.024706    0.024734    0.028508
   23.500000    0.022754    0.022731    0.025673
   24.000000    0.023534    0.023526    0.026458
   24.500000    0.020178    0.020178    0.023800
   25.000000    0.019386    0.019385    0.024545
```

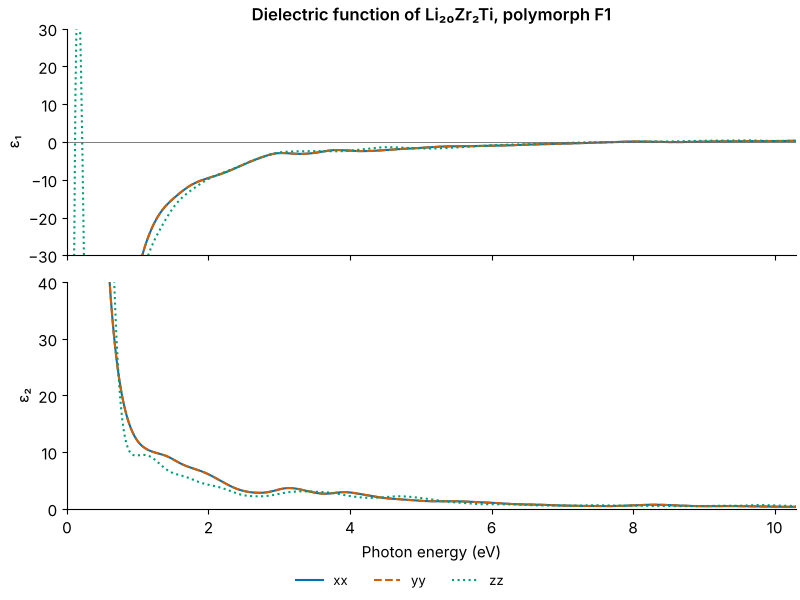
The real (top) and imaginary (bottom) diagonal parts of the dielectric tensor from independent transitions in r²SCAN+rVV10, with the free electrons' term. It is drawn from 0.1 eV, with the scales cut.

The table gives the tensor that results, in the axes above, each value as a mean over 0.02 eV. The complex index is n + ik = √ε, the absorption coefficient is α = 4πk/λ, and the reflectance face on is |(√ε − 1)/(√ε + 1)|². In the table n, k and α are those of the mean of the tensor's diagonal, and R is the mean over its three principal polarisations.

| Energy (eV) | ε₁ xx | ε₁ yy | ε₁ zz | ε₂ xx | ε₂ yy | ε₂ zz | n | k | α (1/µm) | R (%) |
| --- | --- | --- | --- | --- | --- | --- | --- | --- | --- | --- |
| 0.2 | -388.99 | -389.15 | 18.05 | 557.00 | 555.43 | 552.19 | 13.353 | 20.777 | 42.12 | 91.6 |
| 0.3 | -301.49 | -301.00 | -107.32 | 278.72 | 277.69 | 434.54 | 9.212 | 17.929 | 54.52 | 91.7 |
| 0.4 | -217.07 | -216.49 | -185.93 | 131.55 | 131.10 | 286.91 | 5.897 | 15.533 | 62.97 | 92.4 |
| 0.5 | -148.44 | -148.02 | -190.39 | 68.09 | 67.93 | 156.45 | 3.676 | 13.259 | 67.19 | 93.0 |
| 0.6 | -104.89 | -104.61 | -154.11 | 40.61 | 40.55 | 72.21 | 2.274 | 11.242 | 68.36 | 93.4 |
| 0.7 | -76.98 | -76.79 | -110.87 | 26.46 | 26.44 | 30.16 | 1.456 | 9.504 | 67.43 | 93.8 |
| 0.8 | -57.91 | -57.77 | -76.66 | 18.65 | 18.64 | 14.06 | 1.060 | 8.077 | 65.49 | 93.6 |
| 0.9 | -44.46 | -44.36 | -54.23 | 14.30 | 14.30 | 9.83 | 0.919 | 6.966 | 63.55 | 92.8 |
| 1.0 | -34.78 | -34.70 | -40.71 | 11.93 | 11.92 | 9.41 | 0.905 | 6.128 | 62.11 | 91.1 |
| 1.1 | -27.80 | -27.74 | -32.63 | 10.72 | 10.71 | 9.49 | 0.937 | 5.502 | 61.34 | 88.9 |
| 1.2 | -22.82 | -22.76 | -27.50 | 10.10 | 10.10 | 9.03 | 0.969 | 5.030 | 61.17 | 86.6 |
| 1.3 | -19.30 | -19.26 | -23.67 | 9.73 | 9.73 | 8.04 | 0.984 | 4.659 | 61.39 | 84.5 |
| 1.4 | -16.86 | -16.83 | -20.35 | 9.33 | 9.33 | 6.98 | 0.981 | 4.356 | 61.81 | 82.7 |
| 1.5 | -15.05 | -15.01 | -17.46 | 8.72 | 8.72 | 6.29 | 0.966 | 4.096 | 62.27 | 81.2 |
| 1.6 | -13.46 | -13.43 | -15.22 | 8.02 | 8.02 | 5.92 | 0.947 | 3.865 | 62.67 | 79.8 |
| 1.7 | -12.06 | -12.04 | -13.58 | 7.47 | 7.47 | 5.53 | 0.931 | 3.664 | 63.13 | 78.3 |
| 1.8 | -10.97 | -10.94 | -12.19 | 7.05 | 7.05 | 5.02 | 0.912 | 3.493 | 63.72 | 77.1 |
| 1.9 | -10.17 | -10.15 | -10.89 | 6.62 | 6.62 | 4.55 | 0.886 | 3.345 | 64.41 | 76.1 |
| 2.0 | -9.54 | -9.52 | -9.77 | 6.08 | 6.08 | 4.23 | 0.850 | 3.214 | 65.16 | 75.5 |
| 2.1 | -8.96 | -8.94 | -8.88 | 5.43 | 5.42 | 3.96 | 0.798 | 3.093 | 65.82 | 75.2 |
| 2.2 | -8.32 | -8.30 | -8.17 | 4.73 | 4.72 | 3.62 | 0.734 | 2.967 | 66.16 | 75.3 |
| 2.3 | -7.59 | -7.57 | -7.50 | 4.07 | 4.06 | 3.17 | 0.666 | 2.828 | 65.93 | 75.4 |
| 2.4 | -6.78 | -6.77 | -6.73 | 3.51 | 3.51 | 2.70 | 0.607 | 2.670 | 64.94 | 75.1 |
| 2.5 | -5.95 | -5.93 | -5.87 | 3.12 | 3.12 | 2.38 | 0.575 | 2.500 | 63.33 | 73.8 |
| 2.6 | -5.15 | -5.13 | -5.07 | 2.90 | 2.90 | 2.23 | 0.574 | 2.334 | 61.49 | 71.2 |
| 2.7 | -4.42 | -4.40 | -4.36 | 2.81 | 2.81 | 2.19 | 0.598 | 2.180 | 59.65 | 67.4 |
| 2.8 | -3.75 | -3.73 | -3.72 | 2.86 | 2.86 | 2.23 | 0.650 | 2.039 | 57.86 | 62.4 |
| 2.9 | -3.21 | -3.20 | -3.16 | 3.09 | 3.09 | 2.38 | 0.738 | 1.933 | 56.82 | 56.5 |
| 3.0 | -2.95 | -2.94 | -2.78 | 3.41 | 3.42 | 2.64 | 0.834 | 1.893 | 57.56 | 52.2 |
| 3.1 | -2.97 | -2.96 | -2.59 | 3.63 | 3.64 | 2.86 | 0.887 | 1.904 | 59.82 | 50.7 |
| 3.2 | -3.10 | -3.09 | -2.50 | 3.61 | 3.62 | 3.00 | 0.888 | 1.919 | 62.25 | 50.9 |
| 3.3 | -3.16 | -3.15 | -2.46 | 3.40 | 3.40 | 3.06 | 0.858 | 1.914 | 64.01 | 51.6 |
| 3.4 | -3.09 | -3.08 | -2.45 | 3.11 | 3.11 | 3.06 | 0.821 | 1.883 | 64.90 | 52.1 |
| 3.5 | -2.89 | -2.89 | -2.43 | 2.84 | 2.84 | 3.01 | 0.791 | 1.833 | 65.02 | 51.8 |
| 3.6 | -2.59 | -2.59 | -2.41 | 2.67 | 2.67 | 2.95 | 0.780 | 1.772 | 64.66 | 50.6 |
| 3.7 | -2.29 | -2.28 | -2.44 | 2.68 | 2.68 | 2.87 | 0.795 | 1.723 | 64.63 | 48.6 |
| 3.8 | -2.14 | -2.13 | -2.47 | 2.82 | 2.82 | 2.70 | 0.815 | 1.706 | 65.72 | 47.5 |
| 3.9 | -2.19 | -2.19 | -2.43 | 2.93 | 2.93 | 2.46 | 0.810 | 1.711 | 67.63 | 47.9 |
| 4.0 | -2.33 | -2.33 | -2.29 | 2.87 | 2.87 | 2.23 | 0.778 | 1.709 | 69.28 | 49.1 |
| 4.1 | -2.41 | -2.41 | -2.11 | 2.69 | 2.69 | 2.07 | 0.735 | 1.688 | 70.16 | 50.0 |
| 4.2 | -2.42 | -2.42 | -1.90 | 2.47 | 2.47 | 1.95 | 0.696 | 1.652 | 70.34 | 50.3 |
| 4.3 | -2.37 | -2.37 | -1.68 | 2.25 | 2.25 | 1.91 | 0.665 | 1.607 | 70.05 | 50.1 |
| 4.4 | -2.27 | -2.27 | -1.49 | 2.04 | 2.04 | 1.96 | 0.646 | 1.559 | 69.52 | 49.4 |
| 4.5 | -2.13 | -2.13 | -1.39 | 1.87 | 1.87 | 2.06 | 0.639 | 1.515 | 69.08 | 48.6 |
| 4.6 | -1.99 | -1.99 | -1.40 | 1.76 | 1.76 | 2.16 | 0.639 | 1.483 | 69.13 | 47.9 |
| 4.7 | -1.88 | -1.87 | -1.48 | 1.68 | 1.68 | 2.20 | 0.632 | 1.464 | 69.74 | 47.8 |
| 4.8 | -1.79 | -1.78 | -1.58 | 1.58 | 1.58 | 2.15 | 0.613 | 1.447 | 70.37 | 48.3 |
| 4.9 | -1.68 | -1.68 | -1.66 | 1.48 | 1.48 | 2.04 | 0.586 | 1.420 | 70.53 | 48.7 |
| 5.0 | -1.55 | -1.55 | -1.70 | 1.39 | 1.39 | 1.90 | 0.563 | 1.386 | 70.23 | 48.7 |
| 5.1 | -1.42 | -1.42 | -1.73 | 1.34 | 1.34 | 1.74 | 0.546 | 1.350 | 69.78 | 48.3 |
| 5.2 | -1.31 | -1.30 | -1.72 | 1.32 | 1.32 | 1.56 | 0.531 | 1.314 | 69.25 | 47.7 |
| 5.3 | -1.21 | -1.21 | -1.66 | 1.31 | 1.31 | 1.37 | 0.521 | 1.277 | 68.62 | 47.0 |
| 5.4 | -1.15 | -1.15 | -1.55 | 1.33 | 1.33 | 1.21 | 0.517 | 1.246 | 68.18 | 46.3 |
| 5.5 | -1.14 | -1.13 | -1.44 | 1.32 | 1.32 | 1.11 | 0.511 | 1.223 | 68.19 | 46.0 |
| 5.6 | -1.13 | -1.13 | -1.34 | 1.28 | 1.28 | 1.02 | 0.496 | 1.203 | 68.27 | 46.4 |
| 5.7 | -1.11 | -1.11 | -1.24 | 1.22 | 1.22 | 0.91 | 0.476 | 1.174 | 67.85 | 46.9 |
| 5.8 | -1.07 | -1.07 | -1.11 | 1.16 | 1.16 | 0.83 | 0.461 | 1.138 | 66.93 | 46.7 |
| 5.9 | -1.04 | -1.04 | -0.98 | 1.11 | 1.11 | 0.80 | 0.455 | 1.106 | 66.14 | 45.9 |
| 6.0 | -1.02 | -1.01 | -0.88 | 1.06 | 1.06 | 0.79 | 0.447 | 1.081 | 65.77 | 45.4 |
| 6.1 | -0.99 | -0.99 | -0.81 | 0.98 | 0.98 | 0.78 | 0.431 | 1.055 | 65.23 | 45.5 |
| 6.2 | -0.93 | -0.93 | -0.74 | 0.89 | 0.89 | 0.77 | 0.415 | 1.020 | 64.08 | 45.4 |
| 6.3 | -0.85 | -0.85 | -0.69 | 0.82 | 0.82 | 0.77 | 0.408 | 0.982 | 62.73 | 44.6 |
| 6.4 | -0.77 | -0.77 | -0.68 | 0.78 | 0.78 | 0.74 | 0.404 | 0.950 | 61.63 | 43.8 |
| 6.5 | -0.71 | -0.71 | -0.64 | 0.76 | 0.76 | 0.67 | 0.398 | 0.919 | 60.57 | 43.2 |
| 6.6 | -0.67 | -0.67 | -0.56 | 0.74 | 0.74 | 0.60 | 0.391 | 0.887 | 59.35 | 42.6 |
| 6.7 | -0.64 | -0.64 | -0.47 | 0.70 | 0.70 | 0.58 | 0.385 | 0.854 | 58.01 | 41.8 |
| 6.8 | -0.59 | -0.59 | -0.39 | 0.64 | 0.64 | 0.58 | 0.380 | 0.819 | 56.41 | 40.8 |
| 6.9 | -0.53 | -0.53 | -0.34 | 0.60 | 0.60 | 0.58 | 0.378 | 0.781 | 54.61 | 39.6 |
| 7.0 | -0.47 | -0.47 | -0.29 | 0.56 | 0.56 | 0.56 | 0.378 | 0.743 | 52.73 | 38.2 |
| 7.1 | -0.41 | -0.41 | -0.23 | 0.53 | 0.53 | 0.55 | 0.382 | 0.703 | 50.59 | 36.4 |
| 7.2 | -0.34 | -0.34 | -0.16 | 0.51 | 0.51 | 0.55 | 0.394 | 0.661 | 48.27 | 33.9 |
| 7.3 | -0.28 | -0.28 | -0.11 | 0.49 | 0.49 | 0.58 | 0.415 | 0.628 | 46.45 | 31.1 |
| 7.4 | -0.22 | -0.22 | -0.09 | 0.48 | 0.48 | 0.61 | 0.434 | 0.605 | 45.37 | 28.9 |
| 7.5 | -0.16 | -0.16 | -0.10 | 0.47 | 0.47 | 0.62 | 0.445 | 0.582 | 44.25 | 27.1 |
| 7.6 | -0.10 | -0.09 | -0.10 | 0.46 | 0.46 | 0.59 | 0.458 | 0.552 | 42.53 | 24.8 |
| 7.7 | -0.03 | -0.03 | -0.07 | 0.47 | 0.47 | 0.57 | 0.482 | 0.521 | 40.68 | 21.9 |
| 7.8 | 0.04 | 0.04 | -0.03 | 0.49 | 0.49 | 0.56 | 0.515 | 0.500 | 39.56 | 19.1 |
| 7.9 | 0.09 | 0.09 | -0.01 | 0.53 | 0.54 | 0.56 | 0.549 | 0.494 | 39.58 | 16.9 |
| 8.0 | 0.12 | 0.12 | 0.00 | 0.59 | 0.59 | 0.55 | 0.577 | 0.501 | 40.59 | 15.9 |
| 8.1 | 0.12 | 0.12 | 0.01 | 0.65 | 0.65 | 0.52 | 0.593 | 0.514 | 42.17 | 15.7 |
| 8.2 | 0.09 | 0.10 | 0.04 | 0.69 | 0.69 | 0.50 | 0.596 | 0.527 | 43.81 | 15.9 |
| 8.3 | 0.05 | 0.05 | 0.08 | 0.71 | 0.71 | 0.48 | 0.590 | 0.537 | 45.15 | 16.3 |
| 8.4 | 0.00 | 0.00 | 0.12 | 0.69 | 0.69 | 0.47 | 0.575 | 0.539 | 45.90 | 16.9 |
| 8.5 | -0.03 | -0.03 | 0.14 | 0.65 | 0.65 | 0.47 | 0.556 | 0.531 | 45.72 | 17.6 |
| 8.6 | -0.04 | -0.04 | 0.17 | 0.59 | 0.60 | 0.46 | 0.540 | 0.510 | 44.48 | 17.9 |
| 8.7 | -0.03 | -0.02 | 0.20 | 0.54 | 0.54 | 0.45 | 0.531 | 0.482 | 42.48 | 17.6 |
| 8.8 | 0.00 | 0.00 | 0.24 | 0.50 | 0.50 | 0.44 | 0.533 | 0.450 | 40.13 | 16.7 |
| 8.9 | 0.04 | 0.04 | 0.28 | 0.47 | 0.47 | 0.45 | 0.547 | 0.420 | 37.89 | 15.3 |
| 9.0 | 0.09 | 0.09 | 0.32 | 0.45 | 0.45 | 0.46 | 0.569 | 0.399 | 36.39 | 13.7 |
| 9.1 | 0.13 | 0.13 | 0.35 | 0.45 | 0.45 | 0.50 | 0.594 | 0.391 | 36.04 | 12.4 |
| 9.2 | 0.15 | 0.15 | 0.35 | 0.46 | 0.46 | 0.52 | 0.612 | 0.394 | 36.74 | 11.6 |
| 9.3 | 0.16 | 0.16 | 0.35 | 0.48 | 0.48 | 0.53 | 0.617 | 0.399 | 37.65 | 11.4 |
| 9.4 | 0.15 | 0.15 | 0.36 | 0.47 | 0.47 | 0.52 | 0.615 | 0.396 | 37.76 | 11.5 |
| 9.5 | 0.15 | 0.15 | 0.39 | 0.45 | 0.45 | 0.53 | 0.618 | 0.386 | 37.21 | 11.3 |
| 9.6 | 0.16 | 0.16 | 0.42 | 0.43 | 0.43 | 0.57 | 0.628 | 0.382 | 37.19 | 11.0 |
| 9.7 | 0.17 | 0.17 | 0.40 | 0.42 | 0.42 | 0.63 | 0.631 | 0.387 | 38.08 | 11.0 |
| 9.8 | 0.18 | 0.18 | 0.34 | 0.40 | 0.40 | 0.65 | 0.622 | 0.390 | 38.72 | 11.3 |
| 9.9 | 0.19 | 0.19 | 0.29 | 0.37 | 0.37 | 0.63 | 0.607 | 0.378 | 37.97 | 11.4 |
| 10.0 | 0.22 | 0.22 | 0.26 | 0.35 | 0.35 | 0.58 | 0.601 | 0.355 | 36.01 | 10.9 |
| 10.1 | 0.25 | 0.26 | 0.27 | 0.33 | 0.34 | 0.54 | 0.608 | 0.331 | 33.91 | 9.9 |
| 10.2 | 0.29 | 0.29 | 0.29 | 0.33 | 0.34 | 0.51 | 0.622 | 0.315 | 32.59 | 8.9 |
| 10.5 | 0.33 | 0.33 | 0.35 | 0.35 | 0.35 | 0.48 | 0.653 | 0.301 | 32.07 | 7.5 |
| 11.0 | 0.40 | 0.40 | 0.33 | 0.34 | 0.34 | 0.47 | 0.680 | 0.285 | 31.79 | 6.3 |
| 11.5 | 0.43 | 0.43 | 0.35 | 0.32 | 0.32 | 0.42 | 0.686 | 0.259 | 30.22 | 5.7 |
| 12.0 | 0.47 | 0.47 | 0.39 | 0.33 | 0.33 | 0.31 | 0.704 | 0.230 | 27.93 | 4.8 |
| 12.5 | 0.48 | 0.48 | 0.46 | 0.27 | 0.27 | 0.31 | 0.717 | 0.199 | 25.26 | 4.0 |
| 13.0 | 0.47 | 0.47 | 0.47 | 0.31 | 0.31 | 0.32 | 0.718 | 0.218 | 28.74 | 4.2 |
| 13.5 | 0.50 | 0.50 | 0.48 | 0.23 | 0.23 | 0.32 | 0.727 | 0.178 | 24.29 | 3.5 |
| 14.0 | 0.55 | 0.55 | 0.49 | 0.21 | 0.21 | 0.22 | 0.741 | 0.144 | 20.44 | 2.9 |
| 14.5 | 0.60 | 0.60 | 0.53 | 0.19 | 0.19 | 0.21 | 0.770 | 0.127 | 18.62 | 2.2 |
| 15.0 | 0.57 | 0.57 | 0.56 | 0.21 | 0.21 | 0.17 | 0.765 | 0.129 | 19.60 | 2.3 |
| 15.5 | 0.61 | 0.61 | 0.59 | 0.16 | 0.16 | 0.16 | 0.783 | 0.101 | 15.79 | 1.8 |
| 16.0 | 0.63 | 0.63 | 0.62 | 0.14 | 0.14 | 0.14 | 0.796 | 0.090 | 14.56 | 1.5 |
| 16.5 | 0.65 | 0.65 | 0.65 | 0.13 | 0.13 | 0.13 | 0.811 | 0.082 | 13.71 | 1.3 |
| 17.0 | 0.67 | 0.67 | 0.67 | 0.13 | 0.13 | 0.12 | 0.820 | 0.078 | 13.47 | 1.2 |
| 17.5 | 0.68 | 0.68 | 0.69 | 0.10 | 0.10 | 0.10 | 0.828 | 0.063 | 11.09 | 1.0 |
| 18.0 | 0.70 | 0.70 | 0.71 | 0.09 | 0.09 | 0.10 | 0.842 | 0.055 | 9.96 | 0.8 |
| 18.5 | 0.73 | 0.73 | 0.72 | 0.08 | 0.08 | 0.09 | 0.853 | 0.048 | 9.03 | 0.7 |
| 19.0 | 0.74 | 0.74 | 0.74 | 0.07 | 0.07 | 0.09 | 0.861 | 0.044 | 8.40 | 0.6 |
| 19.5 | 0.76 | 0.76 | 0.74 | 0.06 | 0.06 | 0.07 | 0.867 | 0.036 | 7.05 | 0.5 |
| 20.0 | 0.78 | 0.78 | 0.76 | 0.05 | 0.05 | 0.05 | 0.881 | 0.029 | 5.83 | 0.4 |
| 20.5 | 0.80 | 0.80 | 0.79 | 0.05 | 0.05 | 0.04 | 0.891 | 0.025 | 5.29 | 0.3 |
| 21.0 | 0.81 | 0.81 | 0.81 | 0.04 | 0.04 | 0.04 | 0.901 | 0.023 | 4.82 | 0.3 |
| 21.5 | 0.83 | 0.83 | 0.83 | 0.03 | 0.03 | 0.04 | 0.911 | 0.020 | 4.31 | 0.2 |
| 22.0 | 0.84 | 0.84 | 0.84 | 0.03 | 0.03 | 0.05 | 0.918 | 0.020 | 4.54 | 0.2 |
| 22.5 | 0.86 | 0.86 | 0.85 | 0.03 | 0.03 | 0.04 | 0.924 | 0.018 | 4.03 | 0.2 |
| 23.0 | 0.87 | 0.87 | 0.87 | 0.03 | 0.03 | 0.03 | 0.933 | 0.014 | 3.37 | 0.1 |
| 23.5 | 0.89 | 0.89 | 0.88 | 0.02 | 0.02 | 0.03 | 0.941 | 0.013 | 3.10 | 0.1 |
| 24.0 | 0.90 | 0.90 | 0.90 | 0.02 | 0.02 | 0.03 | 0.949 | 0.012 | 2.97 | 0.1 |
| 24.5 | 0.92 | 0.92 | 0.91 | 0.02 | 0.02 | 0.02 | 0.958 | 0.011 | 2.83 | 0.1 |
| 25.0 | 0.93 | 0.93 | 0.93 | 0.02 | 0.02 | 0.02 | 0.966 | 0.011 | 2.80 | 0.0 |

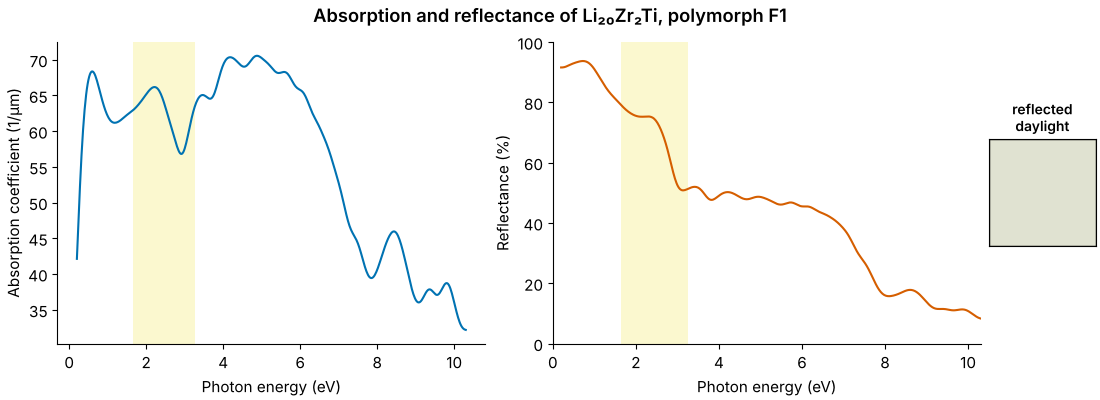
The absorption coefficient of the mean permittivity (left), and the reflectance face on as a mean over polarisations, smoothed by 0.05 eV (middle). Yellow marks the visible range. The square is the colour of reflected daylight.

Reflected daylight has the CIELAB coordinates L* 89, a* -4, b* 8, which is pale yellow-green.

These are the most prominent peaks of the mean ε₂ between bands below 10 eV, after smoothing by 0.1 eV.

| Energy (eV) | ε₂ |
| --- | --- |
| 3.18 | 3.28 |
| 8.28 | 0.62 |

### Energy loss and films

A fast electron loses energy in proportion to −Im(1/ε), which peaks at a plasmon, where ε₁ passes through zero. A peak at which ε₁ stays far from zero comes from transitions between bands, and the main plasmon can lie above the range shown. Local fields, which are left out, move such peaks.

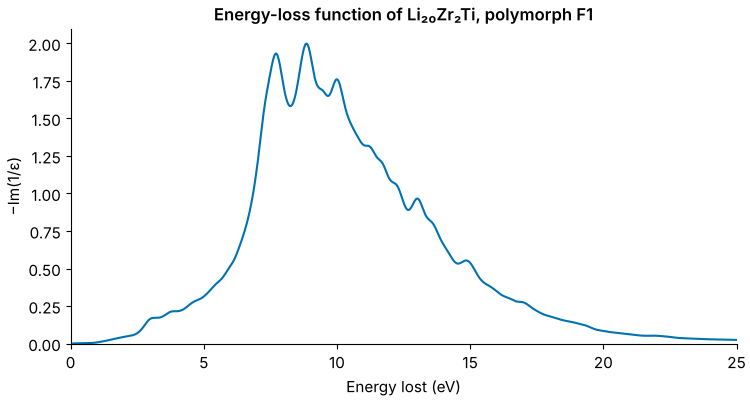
The loss function of the mean permittivity, as fast electrons would see it at small angles, smoothed by 0.1 eV.

| Peak (eV) | −Im(1/ε) | ε₁ there | ε₂ there |
| --- | --- | --- | --- |
| 7.72 | 1.93 | -0.03 | 0.50 |
| 8.86 | 2.00 | 0.11 | 0.47 |

A free-standing film of thickness d passes the share |(1 − r²) e^(iδ) / (1 − r² e^(2iδ))|² of the light, with r = (√ε − 1)/(√ε + 1) and δ = 2π √ε d/λ. The table gives it in %, for the mean permittivity.

| Wavelength (nm) | 5 nm | 20 nm | 50 nm |
| --- | --- | --- | --- |
| 193 | 87.0 | 48.5 | 9.5 |
| 248 | 80.8 | 37.1 | 5.5 |
| 355 | 76.6 | 33.1 | 5.5 |
| 405 | 77.1 | 35.0 | 6.9 |
| 486 | 81.1 | 36.1 | 6.1 |
| 589 | 74.0 | 26.2 | 3.6 |
| 656 | 72.2 | 24.5 | 3.4 |
| 1064 | 67.7 | 18.0 | 2.3 |
| 1550 | 54.9 | 9.0 | 0.9 |
| 2500 | 26.6 | 3.0 | 0.3 |

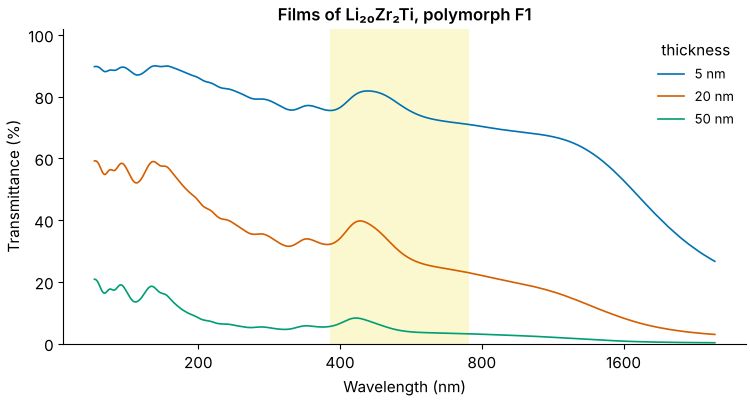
The transmittance of free-standing films of fine grains. Yellow marks the visible range.

### Error bars

Each value was found again on each mesh alone. Its error bar is their standard deviation. The meshes are close to each other, and all have the same count along a₃, so that covers only part of the sampling's error, and not the smearing, the functional or the assumed damping. Every mesh has the carriers' plasma energies, whose own error is left out.

|  | Value | 12×12×2 | 13×13×2 | 14×14×2 | ± |
| --- | --- | --- | --- | --- | --- |
| Plasma edge along x, where ε₁ first rises through zero (eV) | 7.74 | 7.79 | 7.71 | 7.74 | 0.04 |
| Plasma edge along y, where ε₁ first rises through zero (eV) | 7.74 | 7.79 | 7.70 | 7.73 | 0.04 |
| Plasma edge along z, where ε₁ first rises through zero (eV) | 0.11 | 0.12 | 0.12 | 0.11 | 0.00 |
| Reflectance at 193 nm (%) | 43.6 | 44.4 | 42.5 | 44.0 | 1.0 |
| Reflectance at 450 nm (%) | 64.8 | 66.1 | 62.4 | 65.7 | 2.0 |
| Reflectance at 589 nm (%) | 75.2 | 75.2 | 74.7 | 75.8 | 0.6 |
| Reflectance at 1550 nm (%) | 93.6 | 94.1 | 93.1 | 93.7 | 0.5 |

### Limits

n, k, α, the loss function and the films use the plain mean of ε, which is rough wherever ε₁ has unlike signs along the axes.
